# Local structure and the atoms' vibrations: In3Ag3N4O16, polymorph S7

The nominal charges in In3Ag3N4O16 are In +3, Ag +1, N +5 and O -2.

The phonons here are calculated in the learned interatomic potential that was used for the structure search.

Total scattering and X-ray absorption fine structure see distances between atoms, blurred by vibration. Neighbours tend to move together, so the blur is less than their separate motions would give. For two atoms joined by the unit vector d, the mean square relative displacement is σ² = d·U₁·d + d·U₂·d − 2⟨(d·u₁)(d·u₂)⟩, where U is an atom's own mean square displacement and the last term is summed over all the phonons with their phases.

## Polymorph S7

The phonons are the learned potential's, from a supercell of 3224 atoms and a mesh of 8×6×6 wave vectors. Distances are those of its static structure, with no thermal expansion.

### Near contacts

Each row is a set of contacts that symmetry makes equal, in the first shell of its two elements. Two elements are listed if their shortest distance is within 1.25 times the larger of their nearest-neighbour distances. A shell ends at the widest gap in their distances that begins within 1.35 times the shortest. σ² is in Å². The last column is the share of the two atoms' separate motion at 300 K that their moving together removes.

| Pair | Length (Å) | In the primitive cell | σ² at 20 K | σ² at 100 K | σ² at 200 K | σ² at 300 K | σ² at 450 K | σ² at 600 K | Correlation |
| --- | --- | --- | --- | --- | --- | --- | --- | --- | --- |
| N–O | 1.223 | 1 | 0.0016 | 0.0016 | 0.0016 | 0.0016 | 0.0017 | 0.0018 | 96% |
| N–O | 1.230 | 1 | 0.0016 | 0.0016 | 0.0016 | 0.0017 | 0.0017 | 0.0018 | 94% |
| N–O | 1.232 | 1 | 0.0016 | 0.0017 | 0.0017 | 0.0017 | 0.0018 | 0.0020 | 96% |
| N–O | 1.232 | 1 | 0.0016 | 0.0016 | 0.0017 | 0.0017 | 0.0017 | 0.0019 | 96% |
| N–O | 1.237 | 1 | 0.0017 | 0.0017 | 0.0017 | 0.0017 | 0.0018 | 0.0019 | 96% |
| N–O | 1.237 | 1 | 0.0017 | 0.0017 | 0.0017 | 0.0017 | 0.0018 | 0.0019 | 96% |
| N–O | 1.239 | 1 | 0.0017 | 0.0017 | 0.0017 | 0.0017 | 0.0018 | 0.0019 | 93% |
| N–O | 1.239 | 1 | 0.0017 | 0.0017 | 0.0017 | 0.0017 | 0.0018 | 0.0019 | 93% |
| N–O | 1.244 | 1 | 0.0017 | 0.0017 | 0.0018 | 0.0018 | 0.0019 | 0.0021 | 96% |
| N–O | 1.247 | 1 | 0.0017 | 0.0017 | 0.0017 | 0.0018 | 0.0018 | 0.0020 | 92% |
| N–O | 1.247 | 1 | 0.0017 | 0.0017 | 0.0017 | 0.0018 | 0.0018 | 0.0020 | 94% |
| N–O | 1.248 | 1 | 0.0017 | 0.0017 | 0.0017 | 0.0018 | 0.0018 | 0.0020 | 93% |
| N–O | 1.248 | 1 | 0.0017 | 0.0017 | 0.0017 | 0.0018 | 0.0018 | 0.0020 | 93% |
| N–O | 1.252 | 1 | 0.0017 | 0.0017 | 0.0018 | 0.0018 | 0.0019 | 0.0020 | 96% |
| N–O | 1.252 | 1 | 0.0017 | 0.0017 | 0.0018 | 0.0018 | 0.0019 | 0.0020 | 93% |
| N–O | 1.252 | 1 | 0.0017 | 0.0018 | 0.0018 | 0.0018 | 0.0019 | 0.0021 | 94% |
| N–O | 1.253 | 1 | 0.0017 | 0.0018 | 0.0018 | 0.0018 | 0.0019 | 0.0021 | 93% |
| N–O | 1.255 | 1 | 0.0017 | 0.0018 | 0.0018 | 0.0018 | 0.0019 | 0.0021 | 96% |
| N–O | 1.256 | 1 | 0.0018 | 0.0018 | 0.0018 | 0.0018 | 0.0019 | 0.0021 | 96% |
| N–O | 1.269 | 1 | 0.0018 | 0.0019 | 0.0019 | 0.0019 | 0.0021 | 0.0023 | 92% |
| N–O | 1.273 | 1 | 0.0019 | 0.0019 | 0.0019 | 0.0020 | 0.0021 | 0.0023 | 92% |
| N–O | 1.281 | 1 | 0.0019 | 0.0019 | 0.0019 | 0.0020 | 0.0021 | 0.0023 | 93% |
| N–O | 1.282 | 1 | 0.0019 | 0.0019 | 0.0019 | 0.0020 | 0.0021 | 0.0023 | 95% |
| N–O | 1.291 | 1 | 0.0020 | 0.0020 | 0.0020 | 0.0021 | 0.0022 | 0.0024 | 96% |
| Ag–O | 2.269 | 1 | 0.0040 | 0.0047 | 0.0067 | 0.0091 | 0.0130 | 0.0169 | 81% |
| Ag–O | 2.304 | 1 | 0.0037 | 0.0046 | 0.0066 | 0.0089 | 0.0126 | 0.0165 | 72% |
| Ag–O | 2.351 | 1 | 0.0040 | 0.0054 | 0.0082 | 0.0112 | 0.0161 | 0.0211 | 67% |
| Ag–O | 2.354 | 1 | 0.0048 | 0.0063 | 0.0096 | 0.0135 | 0.0195 | 0.0257 | 81% |
| Ag–O | 2.365 | 1 | 0.0044 | 0.0054 | 0.0081 | 0.0112 | 0.0161 | 0.0212 | 75% |
| Ag–O | 2.394 | 1 | 0.0051 | 0.0067 | 0.0105 | 0.0147 | 0.0214 | 0.0282 | 68% |
| Ag–O | 2.395 | 1 | 0.0047 | 0.0066 | 0.0106 | 0.0149 | 0.0217 | 0.0285 | 68% |
| Ag–O | 2.398 | 1 | 0.0051 | 0.0073 | 0.0118 | 0.0167 | 0.0243 | 0.0321 | 71% |
| Ag–O | 2.414 | 1 | 0.0049 | 0.0063 | 0.0098 | 0.0136 | 0.0197 | 0.0260 | 73% |
| Ag–O | 2.424 | 1 | 0.0050 | 0.0067 | 0.0105 | 0.0147 | 0.0214 | 0.0281 | 83% |
| Ag–O | 2.426 | 1 | 0.0058 | 0.0085 | 0.0141 | 0.0202 | 0.0296 | 0.0391 | 70% |
| Ag–O | 2.428 | 1 | 0.0047 | 0.0068 | 0.0107 | 0.0150 | 0.0217 | 0.0286 | 60% |
| Ag–O | 2.446 | 1 | 0.0065 | 0.0100 | 0.0170 | 0.0244 | 0.0359 | 0.0475 | 64% |
| Ag–O | 2.449 | 1 | 0.0053 | 0.0074 | 0.0120 | 0.0170 | 0.0247 | 0.0326 | 55% |
| Ag–O | 2.480 | 1 | 0.0065 | 0.0111 | 0.0192 | 0.0277 | 0.0409 | 0.0542 | 62% |
| Ag–O | 2.492 | 1 | 0.0059 | 0.0092 | 0.0155 | 0.0223 | 0.0327 | 0.0433 | 52% |
| Ag–O | 2.504 | 1 | 0.0068 | 0.0093 | 0.0150 | 0.0214 | 0.0313 | 0.0414 | 65% |
| Ag–O | 2.511 | 1 | 0.0057 | 0.0106 | 0.0183 | 0.0265 | 0.0389 | 0.0516 | 37% |
| Ag–O | 2.534 | 1 | 0.0059 | 0.0095 | 0.0161 | 0.0232 | 0.0341 | 0.0452 | 51% |
| Ag–O | 2.535 | 1 | 0.0076 | 0.0107 | 0.0179 | 0.0257 | 0.0378 | 0.0500 | 58% |
| Ag–O | 2.536 | 1 | 0.0081 | 0.0158 | 0.0284 | 0.0415 | 0.0616 | 0.0818 | 57% |
| Ag–O | 2.536 | 1 | 0.0061 | 0.0098 | 0.0166 | 0.0238 | 0.0350 | 0.0464 | 51% |
| Ag–O | 2.574 | 1 | 0.0068 | 0.0121 | 0.0213 | 0.0309 | 0.0457 | 0.0606 | 37% |
| Ag–O | 2.586 | 1 | 0.0072 | 0.0116 | 0.0200 | 0.0289 | 0.0426 | 0.0565 | 59% |
| Ag–O | 2.608 | 1 | 0.0065 | 0.0095 | 0.0157 | 0.0225 | 0.0331 | 0.0437 | 46% |
| Ag–O | 2.617 | 1 | 0.0095 | 0.0198 | 0.0364 | 0.0535 | 0.0795 | 0.1057 | 30% |
| Ag–O | 2.647 | 1 | 0.0077 | 0.0156 | 0.0283 | 0.0415 | 0.0615 | 0.0816 | 15% |
| Ag–O | 2.666 | 1 | 0.0079 | 0.0125 | 0.0215 | 0.0312 | 0.0460 | 0.0610 | 38% |
| Ag–O | 2.677 | 1 | 0.0098 | 0.0203 | 0.0373 | 0.0550 | 0.0817 | 0.1086 | 32% |
| Ag–O | 2.692 | 1 | 0.0089 | 0.0180 | 0.0328 | 0.0483 | 0.0717 | 0.0952 | 25% |
| Ag–O | 2.714 | 1 | 0.0073 | 0.0115 | 0.0196 | 0.0284 | 0.0418 | 0.0554 | 33% |
| In–O | 1.999 | 1 | 0.0019 | 0.0019 | 0.0021 | 0.0023 | 0.0028 | 0.0034 | 79% |
| In–O | 2.004 | 1 | 0.0019 | 0.0020 | 0.0021 | 0.0024 | 0.0029 | 0.0035 | 80% |
| In–O | 2.009 | 1 | 0.0019 | 0.0020 | 0.0021 | 0.0024 | 0.0030 | 0.0036 | 81% |
| In–O | 2.010 | 1 | 0.0020 | 0.0020 | 0.0021 | 0.0024 | 0.0030 | 0.0036 | 79% |
| In–O | 2.045 | 1 | 0.0022 | 0.0023 | 0.0025 | 0.0028 | 0.0036 | 0.0044 | 82% |
| In–O | 2.047 | 1 | 0.0022 | 0.0023 | 0.0025 | 0.0028 | 0.0035 | 0.0044 | 81% |
| In–O | 2.053 | 1 | 0.0023 | 0.0023 | 0.0026 | 0.0030 | 0.0038 | 0.0047 | 85% |
| In–O | 2.065 | 1 | 0.0023 | 0.0024 | 0.0027 | 0.0031 | 0.0040 | 0.0049 | 84% |
| In–O | 2.065 | 1 | 0.0023 | 0.0024 | 0.0026 | 0.0031 | 0.0039 | 0.0049 | 81% |
| In–O | 2.069 | 1 | 0.0024 | 0.0024 | 0.0027 | 0.0032 | 0.0040 | 0.0050 | 81% |
| In–O | 2.079 | 1 | 0.0024 | 0.0025 | 0.0027 | 0.0032 | 0.0041 | 0.0052 | 82% |
| In–O | 2.082 | 1 | 0.0024 | 0.0025 | 0.0028 | 0.0033 | 0.0042 | 0.0053 | 81% |
| In–O | 2.124 | 1 | 0.0026 | 0.0027 | 0.0031 | 0.0038 | 0.0050 | 0.0063 | 69% |
| In–O | 2.126 | 1 | 0.0026 | 0.0027 | 0.0031 | 0.0038 | 0.0050 | 0.0064 | 70% |
| In–O | 2.134 | 1 | 0.0026 | 0.0028 | 0.0032 | 0.0039 | 0.0052 | 0.0066 | 69% |
| In–O | 2.136 | 1 | 0.0027 | 0.0028 | 0.0033 | 0.0040 | 0.0053 | 0.0067 | 71% |
| In–O | 2.139 | 1 | 0.0027 | 0.0028 | 0.0033 | 0.0041 | 0.0054 | 0.0068 | 70% |
| In–O | 2.145 | 1 | 0.0027 | 0.0028 | 0.0034 | 0.0041 | 0.0055 | 0.0069 | 67% |
| In–O | 2.154 | 1 | 0.0028 | 0.0030 | 0.0036 | 0.0044 | 0.0059 | 0.0075 | 69% |
| In–O | 2.161 | 1 | 0.0029 | 0.0031 | 0.0038 | 0.0047 | 0.0063 | 0.0080 | 79% |
| In–O | 2.163 | 1 | 0.0028 | 0.0030 | 0.0036 | 0.0045 | 0.0061 | 0.0078 | 69% |
| In–O | 2.181 | 1 | 0.0031 | 0.0033 | 0.0040 | 0.0050 | 0.0067 | 0.0086 | 76% |
| In–O | 2.202 | 1 | 0.0033 | 0.0037 | 0.0046 | 0.0059 | 0.0082 | 0.0105 | 77% |
| In–O | 2.294 | 1 | 0.0038 | 0.0044 | 0.0060 | 0.0081 | 0.0114 | 0.0149 | 74% |
| In–O | 2.298 | 1 | 0.0038 | 0.0044 | 0.0061 | 0.0082 | 0.0115 | 0.0151 | 73% |
| In–O | 2.303 | 1 | 0.0038 | 0.0043 | 0.0059 | 0.0080 | 0.0113 | 0.0147 | 74% |
| In–O | 2.311 | 1 | 0.0039 | 0.0044 | 0.0061 | 0.0082 | 0.0117 | 0.0152 | 72% |
| In–O | 2.314 | 1 | 0.0045 | 0.0056 | 0.0080 | 0.0110 | 0.0158 | 0.0206 | 57% |
| In–O | 2.403 | 1 | 0.0049 | 0.0070 | 0.0113 | 0.0161 | 0.0234 | 0.0309 | 57% |
| In–O | 2.487 | 1 | 0.0063 | 0.0091 | 0.0149 | 0.0214 | 0.0313 | 0.0414 | 35% |
| In–O | 2.534 | 1 | 0.0051 | 0.0080 | 0.0134 | 0.0193 | 0.0282 | 0.0373 | 32% |
| In–O | 2.571 | 1 | 0.0071 | 0.0119 | 0.0205 | 0.0298 | 0.0440 | 0.0583 | 25% |
| In–O | 2.581 | 1 | 0.0055 | 0.0093 | 0.0160 | 0.0231 | 0.0340 | 0.0450 | 24% |
| In–O | 2.591 | 1 | 0.0051 | 0.0091 | 0.0157 | 0.0227 | 0.0335 | 0.0443 | 30% |
| In–O | 2.602 | 1 | 0.0084 | 0.0148 | 0.0261 | 0.0381 | 0.0564 | 0.0749 | 9% |

Where a shell is narrow, a measurement sees its thermal σ² and the static variance of its lengths added together. By kind, and split at any gap of over 0.2 Å, these are:

| Pair | Contacts in the primitive cell | Mean length (Å) | Static variance (Å²) | Thermal σ² at 20 K (Å²) | At 300 K | Range of lengths (Å) | Range of σ² at 300 K |
| --- | --- | --- | --- | --- | --- | --- | --- |
| N–O | 24 | 1.251 | 0.0003 | 0.0017 | 0.0018 | 1.223 to 1.291 | 0.0016 to 0.0021 |
| Ag–O | 31 | 2.494 | 0.0136 | 0.0062 | 0.0244 | 2.269 to 2.714 | 0.0089 to 0.0550 |
| In–O | 35 | 2.214 | 0.0347 | 0.0034 | 0.0085 | 1.999 to 2.602 | 0.0023 to 0.0381 |

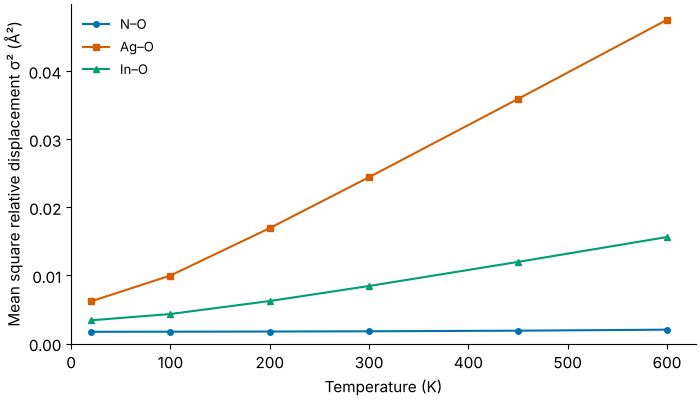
The mean σ² of each kind of near contact in S7. A stiff bond has a small value that rises slowly.

### Pair distribution

Every pair within 13.5 Å adds a Gaussian of variance σ² at its distance. With ρᵢⱼ(r) the pairs of two elements per Å and per atom, each counted from both of its atoms, ρ the atoms per Å³ and w an element's weight, G(r) = Σ wᵢ·wⱼ·ρᵢⱼ(r)/(⟨w⟩²·r) − 4πr·ρ. Here ρ = 1/12.488. For X-rays w is taken as the atomic number, and for neutrons it is the natural element's scattering length in pymatgen's table. At 300 K, in 1/Å²:

| r (Å) | X-rays | neutrons |
| --- | --- | --- |
| 1.20 | −0.49 | 4.11 |
| 1.30 | −0.67 | 3.48 |
| 1.40 | −1.40 | −1.35 |
| 1.50 | −1.51 | −1.51 |
| 1.60 | −1.61 | −1.61 |
| 1.70 | −1.71 | −1.71 |
| 1.80 | −1.81 | −1.81 |
| 1.90 | −1.80 | −1.86 |
| 2.00 | −0.21 | −1.16 |
| 2.10 | 0.85 | 0.45 |
| 2.20 | 0.34 | 1.14 |
| 2.30 | −0.45 | −1.10 |
| 2.40 | −0.45 | −1.10 |
| 2.50 | −0.72 | −1.13 |
| 2.60 | −1.02 | −1.05 |
| 2.70 | −1.22 | −0.84 |
| 2.80 | −1.16 | −0.31 |
| 2.90 | −0.83 | 0.30 |
| 3.00 | −0.26 | 1.05 |
| 3.10 | 0.42 | 1.49 |
| 3.20 | 1.67 | 1.47 |
| 3.30 | 2.01 | 1.34 |
| 3.40 | 2.60 | 1.21 |
| 3.50 | 0.61 | 0.57 |
| 3.60 | 1.15 | −0.09 |
| 3.70 | 3.13 | −0.23 |
| 3.80 | 1.75 | −0.15 |
| 3.90 | 0.64 | 0.09 |
| 4.00 | 0.20 | 0.21 |
| 4.10 | −0.40 | 0.08 |
| 4.20 | −0.81 | 0.00 |
| 4.30 | −1.02 | −0.13 |
| 4.40 | −1.17 | −0.38 |
| 4.50 | −1.06 | −0.39 |
| 4.60 | −0.80 | −0.21 |
| 4.70 | −0.76 | −0.12 |
| 4.80 | −0.83 | −0.16 |
| 4.90 | −0.90 | −0.36 |
| 5.00 | −0.91 | −0.59 |
| 5.10 | −0.89 | −0.69 |
| 5.20 | −0.59 | −0.52 |
| 5.30 | −0.44 | −0.36 |
| 5.40 | −0.56 | −0.30 |
| 5.50 | −0.53 | −0.11 |
| 5.60 | −0.34 | 0.07 |
| 5.70 | 0.24 | 0.19 |
| 5.80 | 0.93 | 0.31 |
| 5.90 | 1.37 | 0.47 |
| 6.00 | 1.55 | 0.58 |
| 6.10 | 0.98 | 0.61 |
| 6.20 | −0.01 | 0.62 |
| 6.30 | −0.33 | 0.65 |
| 6.40 | −0.21 | 0.63 |
| 6.50 | 0.09 | 0.55 |
| 6.60 | 0.30 | 0.48 |
| 6.70 | 1.20 | 0.45 |
| 6.80 | 2.77 | 0.35 |
| 6.90 | 1.91 | 0.00 |
| 7.00 | 0.46 | −0.25 |
| 7.10 | −0.11 | −0.18 |
| 7.20 | −0.39 | −0.09 |
| 7.30 | −0.34 | −0.19 |
| 7.40 | −0.29 | −0.39 |
| 7.50 | −0.74 | −0.58 |
| 7.60 | −1.03 | −0.63 |
| 7.70 | −1.03 | −0.61 |
| 7.80 | −1.05 | −0.64 |
| 7.90 | −1.21 | −0.78 |
| 8.00 | −1.33 | −0.93 |

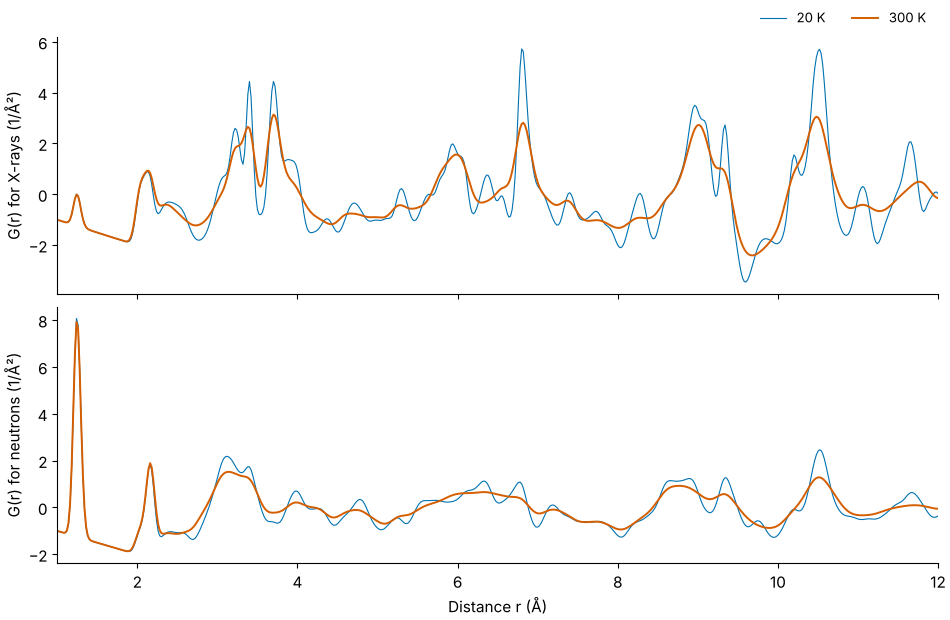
The reduced pair distribution function of S7 at 20 and 300 K, weighted for X-rays and for neutrons. The peaks' widths come from harmonic vibration alone, with no instrument's blur.

### Kinetic energies and isotopes

An atom's kinetic energy K is half of its share of every mode's energy, and its mean force constant is its mass times its mean square angular frequency. K exceeds the classical 3kT/2 by an amount that, when hot, goes as the force constant over the mass, so among one element's sites the stiffest draws the heavy isotopes most. Modes too soft to count elsewhere are given their classical energy here. For a nominal isotope one unit heavier than the element's mean mass m, whether or not it has one, ln β = (K/kT − 3/2)/(m + 1), to first order in the mass. For the first site below at 300 K that is (94.599/25.852 − 1.5)/(14.01 + 1) = 143.88×10⁻³. Between two phases at equilibrium the difference of their 1000 ln β is the vibrational part of the fractionation, per thousand. In the heaviest elements the nucleus's size matters more.

| Element | Atoms | Nearest neighbour (Å) | K at 20 K (meV) | K at 300 K | K at 600 K | Force constant (N/m) | 1000 ln β at 300 K | At 600 K |
| --- | --- | --- | --- | --- | --- | --- | --- | --- |
| N | 1 | 1.244 | 87.222 | 94.599 | 114.064 | 934 | 143.88 | 47.05 |
| N | 1 | 1.232 | 86.554 | 94.105 | 113.767 | 928 | 142.61 | 46.67 |
| N | 1 | 1.247 | 87.980 | 95.125 | 114.496 | 947 | 145.24 | 47.61 |
| N | 1 | 1.239 | 88.349 | 95.340 | 114.688 | 953 | 145.79 | 47.86 |
| N | 1 | 1.232 | 87.640 | 94.876 | 114.343 | 944 | 144.60 | 47.41 |
| N | 1 | 1.223 | 86.649 | 94.177 | 113.805 | 928 | 142.79 | 46.72 |
| N | 1 | 1.247 | 87.813 | 94.987 | 114.387 | 944 | 144.88 | 47.47 |
| N | 1 | 1.230 | 87.753 | 94.885 | 114.324 | 943 | 144.62 | 47.39 |
| O | 1 | 1.232 | 42.225 | 61.044 | 91.443 | 394 | 50.67 | 15.80 |
| O | 1 | 2.010 | 40.890 | 54.025 | 85.872 | 218 | 34.70 | 9.46 |
| O | 1 | 1.239 | 45.163 | 61.955 | 91.888 | 405 | 52.74 | 16.31 |
| O | 1 | 1.999 | 40.971 | 54.209 | 85.998 | 222 | 35.11 | 9.60 |
| O | 1 | 1.252 | 44.386 | 60.783 | 90.961 | 375 | 50.07 | 15.25 |
| O | 1 | 1.239 | 46.967 | 62.359 | 92.077 | 409 | 53.66 | 16.52 |
| O | 1 | 1.291 | 41.332 | 58.498 | 89.272 | 321 | 44.87 | 13.33 |
| O | 1 | 1.255 | 44.234 | 60.901 | 91.028 | 376 | 50.34 | 15.33 |
| O | 1 | 1.252 | 45.004 | 61.226 | 91.261 | 383 | 51.08 | 15.59 |
| O | 1 | 1.247 | 44.432 | 61.472 | 91.500 | 392 | 51.64 | 15.86 |
| O | 1 | 2.079 | 42.525 | 53.971 | 85.689 | 212 | 34.57 | 9.25 |
| O | 1 | 1.256 | 44.163 | 60.674 | 90.868 | 371 | 49.82 | 15.15 |
| O | 1 | 1.269 | 43.955 | 59.809 | 90.202 | 350 | 47.86 | 14.39 |
| O | 1 | 2.047 | 43.627 | 54.862 | 86.221 | 226 | 36.60 | 9.86 |
| O | 1 | 1.253 | 43.670 | 60.403 | 90.756 | 369 | 49.21 | 15.02 |
| O | 1 | 1.244 | 43.037 | 60.552 | 90.941 | 376 | 49.55 | 15.23 |
| O | 1 | 1.223 | 42.748 | 61.578 | 91.886 | 409 | 51.88 | 16.30 |
| O | 1 | 2.004 | 40.420 | 53.766 | 85.733 | 215 | 34.11 | 9.30 |
| O | 1 | 1.230 | 45.307 | 62.197 | 92.133 | 414 | 53.29 | 16.59 |
| O | 1 | 2.009 | 39.669 | 53.331 | 85.487 | 208 | 33.12 | 9.02 |
| O | 1 | 1.232 | 43.833 | 61.688 | 91.819 | 405 | 52.13 | 16.23 |
| O | 1 | 1.248 | 45.550 | 61.463 | 91.430 | 389 | 51.62 | 15.78 |
| O | 1 | 1.282 | 41.870 | 58.872 | 89.565 | 331 | 45.72 | 13.66 |
| O | 1 | 1.237 | 44.319 | 61.518 | 91.617 | 397 | 51.74 | 16.00 |
| O | 1 | 1.248 | 45.097 | 61.320 | 91.349 | 387 | 51.30 | 15.69 |
| O | 1 | 1.247 | 44.489 | 61.476 | 91.499 | 392 | 51.65 | 15.86 |
| O | 1 | 2.065 | 41.490 | 53.585 | 85.505 | 207 | 33.69 | 9.04 |
| O | 1 | 1.237 | 43.901 | 61.314 | 91.518 | 395 | 51.28 | 15.89 |
| O | 1 | 1.273 | 42.677 | 59.221 | 89.820 | 339 | 46.52 | 13.95 |
| O | 1 | 2.045 | 44.279 | 55.361 | 86.514 | 234 | 37.74 | 10.19 |
| O | 1 | 1.252 | 44.131 | 60.382 | 90.720 | 368 | 49.16 | 14.98 |
| O | 1 | 1.281 | 44.794 | 59.915 | 90.136 | 346 | 48.10 | 14.31 |
| Ag | 1 | 2.394 | 7.195 | 39.330 | 77.836 | 48 | 0.20 | 0.05 |
| Ag | 1 | 2.351 | 7.419 | 39.365 | 77.853 | 51 | 0.21 | 0.05 |
| Ag | 1 | 2.269 | 7.106 | 39.416 | 77.881 | 56 | 0.23 | 0.06 |
| Ag | 1 | 2.414 | 7.075 | 39.326 | 77.834 | 48 | 0.19 | 0.05 |
| Ag | 1 | 2.304 | 7.431 | 39.375 | 77.859 | 52 | 0.21 | 0.05 |
| Ag | 1 | 2.354 | 7.205 | 39.398 | 77.871 | 54 | 0.22 | 0.06 |
| In | 1 | 1.999 | 15.300 | 41.846 | 79.169 | 299 | 1.02 | 0.27 |
| In | 1 | 2.010 | 15.522 | 41.821 | 79.150 | 296 | 1.02 | 0.27 |
| In | 1 | 2.124 | 14.894 | 41.309 | 78.863 | 241 | 0.85 | 0.22 |
| In | 1 | 2.009 | 15.033 | 41.735 | 79.112 | 289 | 0.99 | 0.26 |
| In | 1 | 2.004 | 15.389 | 41.825 | 79.154 | 296 | 1.02 | 0.27 |
| In | 1 | 2.134 | 14.962 | 41.333 | 78.876 | 244 | 0.85 | 0.22 |

## Limits

As a test, six supercells were drawn from the harmonic phonons' own distribution of displacements, with zero-point motion. This is the rms force that the harmonic constants miss in them, as a share of the whole, at the first of 100, 300 and 600 K where it passes 40%. The test's supercell is smaller than the phonons', and has harmonic constants of its own. A large share need not shift an element's mean frequency much.

| T (K) | All atoms of S7 | N | O | Ag | In |
| --- | --- | --- | --- | --- | --- |
| 300 | 49% | 30% | 59% | 66% | 28% |

The motion is harmonic, so the peaks are symmetric. These values have no error bar of their own. In S7 49% of the rms force at 300 K isn't harmonic, so its values at that temperature and above are rough. No separate long-range electric term is added to the phonons, so the splitting of longitudinal from transverse optical modes is missing at Γ and rough near it. The Ag–O shell has no clear end, as the next distance after 2.714 Å is 2.805 Å. Neutrons are strongly absorbed by natural In, and that absorption is left out.
